# Thermoelectric transport: Cs16ScGaFeCoH28, polymorph F1

The bands are VASP's, in r²SCAN, with a Hubbard U where the polymorph has one.

The nominal charges in Cs16ScGaFeCoH28 are Cs +1, Sc +3, Ga +3, Fe +3, Co +3 and H -1.

## Thermoelectric transport in Cs16ScGaFeCoH28 (F1)

The values are those of one ordering, F1-1, which stands for 94% of the polymorph at 300 K. The other orderings are left out, and so is the scattering by disorder. The bands, and any rates of scattering, are those of the calculation of the carriers.

### From the bands alone

The Seebeck coefficient S is the mean entropy that a carrier takes with it, over its charge. It depends on how the time between collisions changes with energy, and not on its size, so with few carriers, all of one kind, the bands nearly settle it. Rigid bands are filled to each doping. Two simple models show how much it hangs on the scattering: one time for all carriers, and a rate in proportion to the density of states, as sound waves give. σ/τ is the conductivity for each second of that one time. A mean S is tr(σS)/tr σ, in which each direction counts by its conductivity, so off-diagonal terms can put it outside the three entries shown. The second model's rate can turn the sign of S, which is that model's doing and no prediction. Where heat excites about as many carriers as the doping gives, electrons and holes cancel in S, which then hangs on the gap and on the ratio of their times.

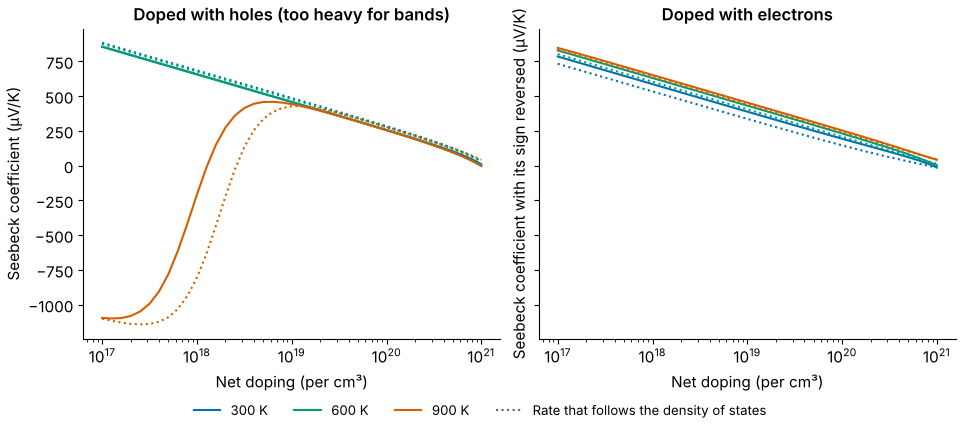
The Seebeck coefficient of Cs16ScGaFeCoH28 (F1) from its bands alone, for grains side by side. Solid lines give every carrier the same time between collisions, and dotted ones a rate of scattering in proportion to the density of states. Where the carriers are too heavy for bands, the values are only formal.

With holes, which are too heavy for band transport, so that these are formal values, BoltzTraP2's sums give the following, with S in μV/K:

| T (K) | Net doping per cm³ | Fermi level into the band (eV) | S xx | S yy | S zz | Mean S | Mean S in the second model | σ/τ (S/(m s)) |
| --- | --- | --- | --- | --- | --- | --- | --- | --- |
| 300 | 10¹⁷ | −0.241 | +815 | +856 | +871 | +855 | +884 | 6.49×10¹¹ |
| 300 | 3×10¹⁷ | −0.212 | +720 | +761 | +776 | +761 | +789 | 1.95×10¹² |
| 300 | 10¹⁸ | −0.181 | +616 | +657 | +672 | +657 | +686 | 6.49×10¹² |
| 300 | 3×10¹⁸ | −0.153 | +521 | +562 | +578 | +562 | +591 | 1.94×10¹³ |
| 300 | 10¹⁹ | −0.121 | +417 | +458 | +474 | +458 | +487 | 6.46×10¹³ |
| 300 | 3×10¹⁹ | −0.093 | +321 | +363 | +378 | +363 | +391 | 1.92×10¹⁴ |
| 300 | 10²⁰ | −0.060 | +214 | +255 | +270 | +257 | +285 | 6.20×10¹⁴ |
| 300 | 3×10²⁰ | −0.028 | +106 | +149 | +164 | +156 | +181 | 1.69×10¹⁵ |
| 300 | 10²¹ | +0.023 | −55 | −6 | +5 | +11 | +34 | 3.69×10¹⁵ |
| 600 | 10¹⁷ | −0.492 | +828 | +851 | +858 | +856 | +876 | 3.74×10¹¹ |
| 600 | 3×10¹⁷ | −0.436 | +733 | +756 | +763 | +761 | +781 | 1.12×10¹² |
| 600 | 10¹⁸ | −0.373 | +630 | +652 | +659 | +657 | +678 | 3.74×10¹² |
| 600 | 3×10¹⁸ | −0.316 | +535 | +557 | +564 | +562 | +583 | 1.12×10¹³ |
| 600 | 10¹⁹ | −0.254 | +431 | +453 | +460 | +458 | +479 | 3.72×10¹³ |
| 600 | 3×10¹⁹ | −0.197 | +335 | +358 | +365 | +363 | +383 | 1.11×10¹⁴ |
| 600 | 10²⁰ | −0.132 | +228 | +251 | +257 | +256 | +277 | 3.58×10¹⁴ |
| 600 | 3×10²⁰ | −0.069 | +122 | +145 | +152 | +152 | +174 | 9.73×10¹⁴ |
| 600 | 10²¹ | +0.027 | −35 | −10 | −4 | −2 | +33 | 1.96×10¹⁵ |
| 900 | 10¹⁷ | −0.742 | −1034 | −1096 | −1078 | −1094 | −1100 | 2.05×10¹³ |
| 900 | 3×10¹⁷ | −0.660 | −702 | −1074 | −913 | −1009 | −1140 | 7.75×10¹² |
| 900 | 10¹⁸ | −0.567 | −17 | −527 | −364 | −208 | −804 | 4.69×10¹² |
| 900 | 3×10¹⁸ | −0.482 | +370 | +265 | +265 | +405 | +101 | 8.54×10¹² |
| 900 | 10¹⁹ | −0.388 | +419 | +425 | +426 | +443 | +427 | 2.63×10¹³ |
| 900 | 3×10¹⁹ | −0.302 | +341 | +358 | +361 | +361 | +381 | 7.76×10¹³ |
| 900 | 10²⁰ | −0.205 | +235 | +253 | +256 | +255 | +278 | 2.50×10¹⁴ |
| 900 | 3×10²⁰ | −0.110 | +130 | +149 | +151 | +150 | +176 | 6.77×10¹⁴ |
| 900 | 10²¹ | +0.031 | −21 | +5 | +2 | −1 | +44 | 1.33×10¹⁵ |

With four different tenths of the k-points left out of the fit, the mean S at 300 K and 10¹⁹ holes per cm³ is +458.2, +457.7, +458.2 and +458.1.

With electrons, BoltzTraP2's sums give the following, with S in μV/K:

| T (K) | Net doping per cm³ | Fermi level into the band (eV) | S xx | S yy | S zz | Mean S | Mean S in the second model | σ/τ (S/(m s)) |
| --- | --- | --- | --- | --- | --- | --- | --- | --- |
| 300 | 10¹⁷ | −0.179 | −764 | −781 | −797 | −785 | −732 | 1.08×10¹⁵ |
| 300 | 3×10¹⁷ | −0.151 | −670 | −687 | −702 | −690 | −638 | 3.25×10¹⁵ |
| 300 | 10¹⁸ | −0.120 | −566 | −583 | −599 | −587 | −534 | 1.08×10¹⁶ |
| 300 | 3×10¹⁸ | −0.091 | −471 | −488 | −504 | −492 | −440 | 3.25×10¹⁶ |
| 300 | 10¹⁹ | −0.059 | −368 | −385 | −401 | −389 | −337 | 1.08×10¹⁷ |
| 300 | 3×10¹⁹ | −0.029 | −274 | −290 | −307 | −295 | −244 | 3.18×10¹⁷ |
| 300 | 10²⁰ | +0.007 | −173 | −188 | −206 | −194 | −146 | 1.01×10¹⁸ |
| 300 | 3×10²⁰ | +0.049 | −84 | −95 | −118 | −104 | −65 | 2.58×10¹⁸ |
| 300 | 10²¹ | +0.123 | +23 | +30 | −6 | +12 | +14 | 4.42×10¹⁸ |
| 600 | 10¹⁷ | −0.415 | −818 | −822 | −841 | −829 | −802 | 6.75×10¹⁴ |
| 600 | 3×10¹⁷ | −0.358 | −723 | −727 | −746 | −734 | −707 | 2.02×10¹⁵ |
| 600 | 10¹⁸ | −0.296 | −619 | −623 | −642 | −630 | −604 | 6.74×10¹⁵ |
| 600 | 3×10¹⁸ | −0.239 | −525 | −528 | −547 | −536 | −509 | 2.02×10¹⁶ |
| 600 | 10¹⁹ | −0.176 | −421 | −424 | −444 | −432 | −405 | 6.70×10¹⁶ |
| 600 | 3×10¹⁹ | −0.118 | −326 | −329 | −349 | −337 | −311 | 1.98×10¹⁷ |
| 600 | 10²⁰ | −0.052 | −222 | −224 | −244 | −232 | −208 | 6.31×10¹⁷ |
| 600 | 3×10²⁰ | +0.016 | −125 | −123 | −145 | −132 | −114 | 1.64×10¹⁸ |
| 600 | 10²¹ | +0.123 | −16 | +8 | −17 | −3 | −14 | 3.00×10¹⁸ |
| 900 | 10¹⁷ | −0.661 | −852 | −841 | −857 | −847 | −833 | 4.88×10¹⁴ |
| 900 | 3×10¹⁷ | −0.579 | −761 | −749 | −766 | −756 | −741 | 1.41×10¹⁵ |
| 900 | 10¹⁸ | −0.486 | −658 | −646 | −663 | −652 | −638 | 4.68×10¹⁵ |
| 900 | 3×10¹⁸ | −0.401 | −563 | −551 | −568 | −558 | −543 | 1.40×10¹⁶ |
| 900 | 10¹⁹ | −0.307 | −459 | −447 | −464 | −454 | −440 | 4.65×10¹⁶ |
| 900 | 3×10¹⁹ | −0.221 | −365 | −352 | −369 | −359 | −345 | 1.38×10¹⁷ |
| 900 | 10²⁰ | −0.123 | −261 | −247 | −264 | −253 | −241 | 4.41×10¹⁷ |
| 900 | 3×10²⁰ | −0.026 | −168 | −148 | −165 | −155 | −146 | 1.17×10¹⁸ |
| 900 | 10²¹ | +0.114 | −84 | −39 | −51 | −42 | −46 | 2.40×10¹⁸ |

With four different tenths of the k-points left out of the fit, the mean S at 300 K and 10¹⁹ electrons per cm³ is −388.6, −388.4, −388.2 and −387.8.

### Limits

The error bar on a Seebeck coefficient from the bands alone is its largest change when a tenth of the k-points is left out of the fit. That covers the sampling alone, and not the functional or the model. Along (0.87, −0.06, 0.50) the electrons' mass is over 3, so their motion that way would be by hopping, and band transport's values along it aren't to be believed. Spin–orbit coupling is left out of F1-1, though heavy elements make up much of a band edge in the run that relaxed the cell, so that side's mass is uncertain. U − J is 1.5 eV on Fe d, as fixed by matching HSE06's moment in this compound. The moments were started parallel, which needn't be the lowest order, and the cell ended with 1.0 μB. That state is kept at every temperature. That parts the two spins' edges by 711 meV for holes and 1 meV for electrons. Once heat disorders the moments both spins would count alike, which can double a band's effective density of states and add up to (k/e) ln 2 to the size of its Seebeck coefficient. Any open shell's filling is the one in which the run settled, and wasn't compared with others. No power factor is given. Moments that heat has disordered would scatter the carriers and change their bands, which this calculation leaves out. The holes are so heavy that they may hop, and the Seebeck coefficient of a band then doesn't apply. The bands are taken as rigid, and as they are at 0 K. Whether the crystal can be doped so far, or survives these temperatures, isn't decided here.

These sums stopped too short a way from the chemical potential, and so left out some carriers at light dopings. With them, the worst values change as follows, in μV/K, and their neighbours by less: −208 (holes, 900 K, 10¹⁸ per cm³) becomes −224; +101 (holes, 900 K, 3×10¹⁸ per cm³, with the rate following the density of states) becomes +81.
